# The search for the structures of LiPa2Cr6CuO24 (part 1 of 2)

The nominal charges in LiPa2Cr6CuO24 are Li +1, Pa +5, Cr +6, Cu +1 and O -2. A search relaxed 10152 starts, in cells of up to 34 atoms, and found 956 distinct states, numbered from the lowest. These energies come from the open learned potential PET-OMat (pet-omat-s v1.0.0), an open potential that learned PBE, not from DFT, and are for static structures at zero pressure. They are in meV per atom above the lowest state. A structure is given by its space group, its conventional cell in Å and degrees, and one atom of each site, with its Wyckoff position and fractional coordinates. Wave vectors and meshes refer to the primitive cell that was calculated, which isn't always the one printed. An atom's neighbours are those within 1.2 times the distance of its nearest, with each distance scaled by the two atoms' covalent radii, and any within the sum of those radii.

## The course of the search

Of the states, 16 lie within 5 meV/atom of the lowest, 125 within 10, 260 within 25, 370 within 50 and 594 within 100. After the first search, 3 more lineages each began from starts of their own, and then all were merged. Before the merger the first search ended at +3.9 meV/atom, and the others at 0.0, +0.4 and +0.2. No start reached the lowest state directly: it came from changing or reordering another. Within 50 meV/atom of it, starts reached 365 states, 177 of them only once and 44 twice. By the Chao1 estimate about 346 more in that range were missed.

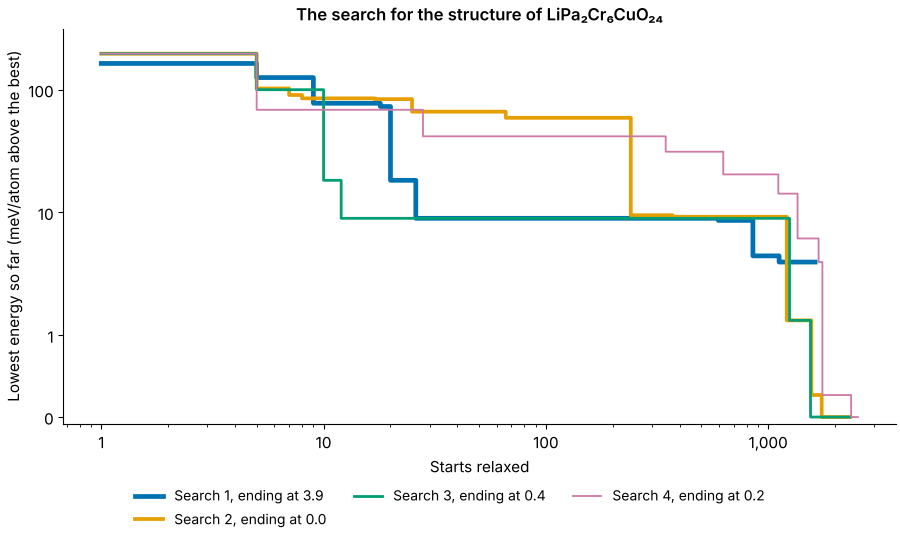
The lowest energy against the number of starts in 4 independent searches, which ended at 3.9, 0.0, 0.4 and 0.2 meV/atom above the lowest state. The curves use each state's final energy, so a curve can fall below the end that its search recorded. They were then merged, and 1,320 more starts, not shown, found nothing lower. The energy axis is linear up to 1 meV/atom and logarithmic above.

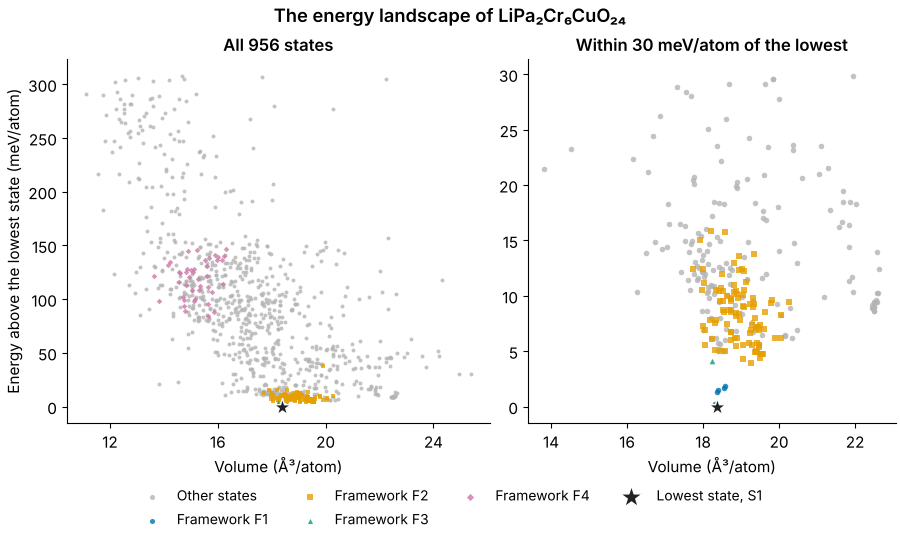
The energy and volume of the 956 states that the search relaxed fully, of which 272 lie within 30 meV/atom of the lowest. The lowest, S1, has space group P1 and 18.37 Å³/atom. Only the lower starts were followed to the end, so high states are under-counted. A framework's colour marks any state that loosely matches its geometry, in a cell of any size.

## The low-lying structures

S1, with 34 atoms in the cell that was calculated:
P1; a 9.407, b 9.411, c 9.654, α 61.4, β 89.8, γ 60.8
Li 0.076 0.865 0.210
Pa 0.588 0.852 0.715
Pa 0.300 0.424 0.862
Cr 0.493 0.358 0.532
Cr 0.915 0.621 0.533
Cr 0.182 0.929 0.534
Cr 0.972 0.641 0.049
Cr 0.700 0.351 0.051
Cr 0.404 0.916 0.047
Cu 0.797 0.431 0.354
O 0.197 0.732 0.706
O 0.748 0.778 0.568
O 0.339 0.544 0.368
O 0.094 0.474 0.701
O 0.451 0.380 0.698
O 0.795 0.795 0.877
O 0.439 0.898 0.879
O 0.030 0.127 0.511
O 0.929 0.517 0.210
O 0.688 0.543 0.879
O 0.867 0.488 0.509
O 0.671 0.340 0.510
O 0.560 0.727 0.211
O 0.732 0.359 0.212
O 0.023 0.766 0.076
O 0.851 0.150 0.078
O 0.374 0.908 0.566
O 0.227 0.938 0.070
O 0.147 0.925 0.374
O 0.393 0.121 0.009
O 0.506 0.152 0.568
O 0.951 0.745 0.371
O 0.508 0.373 0.016
O 0.137 0.484 0.012
Li has 6 O at 2.09–2.43 Å; Pa has 6 O at 2.15–2.19 Å; Cr has 4 O at 1.59–1.73 Å; Cu has 6 O at 2.01–2.24 Å.
Volume 18.37 Å³/atom. Energy 0.0 meV/atom.
By those neighbours, no two Li share an anion; no two Pa share an anion; no two Cr share an anion; no two Cu share an anion. All the bonds between cations and anions together form a three-dimensional network.

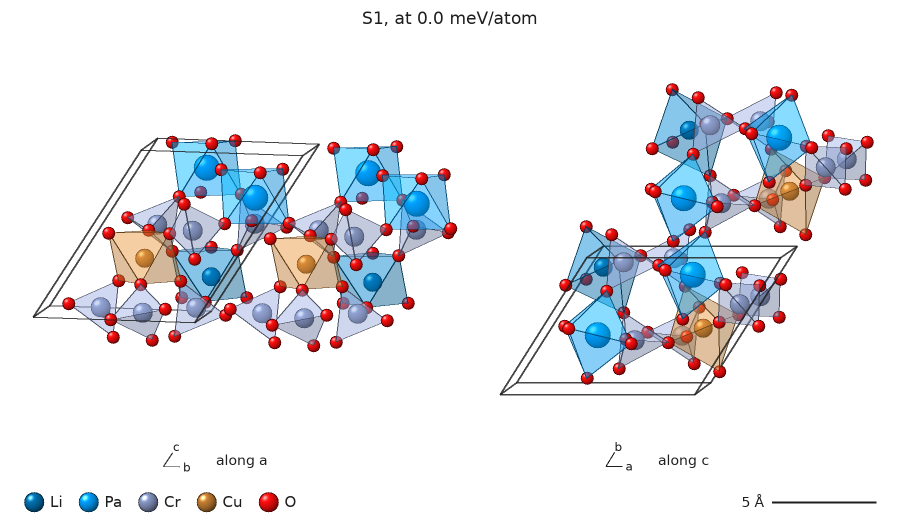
S1, at 0.0 meV/atom, seen along a (left) and along c (right), with its conventional cell outlined. Polyhedra are drawn round Li, Pa, Cr and Cu.

S2, with 34 atoms in the cell that was calculated:
P1; a 9.413, b 9.425, c 9.711, α 61.2, β 89.9, γ 60.3
Li 0.265 0.483 0.783
Pa 0.762 0.486 0.282
Pa 0.048 0.917 0.135
Cr 0.375 0.701 0.948
Cr 0.859 0.979 0.464
Cr 0.943 0.426 0.950
Cr 0.170 0.406 0.464
Cr 0.646 0.993 0.946
Cr 0.434 0.717 0.464
Cu 0.552 0.909 0.644
O 0.977 0.428 0.430
O 0.120 0.403 0.926
O 0.951 0.224 0.984
O 0.209 0.857 0.985
O 0.613 0.991 0.783
O 0.483 0.848 0.489
O 0.324 0.207 0.486
O 0.847 0.183 0.431
O 0.661 0.797 0.117
O 0.555 0.544 0.119
O 0.253 0.867 0.295
O 0.913 0.438 0.120
O 0.415 0.829 0.787
O 0.603 0.560 0.428
O 0.680 0.999 0.488
O 0.206 0.403 0.626
O 0.893 0.965 0.295
O 0.840 0.967 0.983
O 0.325 0.577 0.918
O 0.494 0.193 0.921
O 0.016 0.786 0.626
O 0.153 0.607 0.295
O 0.782 0.623 0.787
O 0.400 0.591 0.625
Li has 6 O at 2.09–2.27 Å; Pa has 6 O at 2.16–2.18 Å; Cr has 4 O at 1.60–1.73 Å; Cu has 6 O at 2.03–2.17 Å.
Volume 18.32 Å³/atom. Energy +0.3 meV/atom.
By those neighbours, no two Li share an anion; no two Pa share an anion; no two Cr share an anion; no two Cu share an anion. All the bonds between cations and anions together form a three-dimensional network.

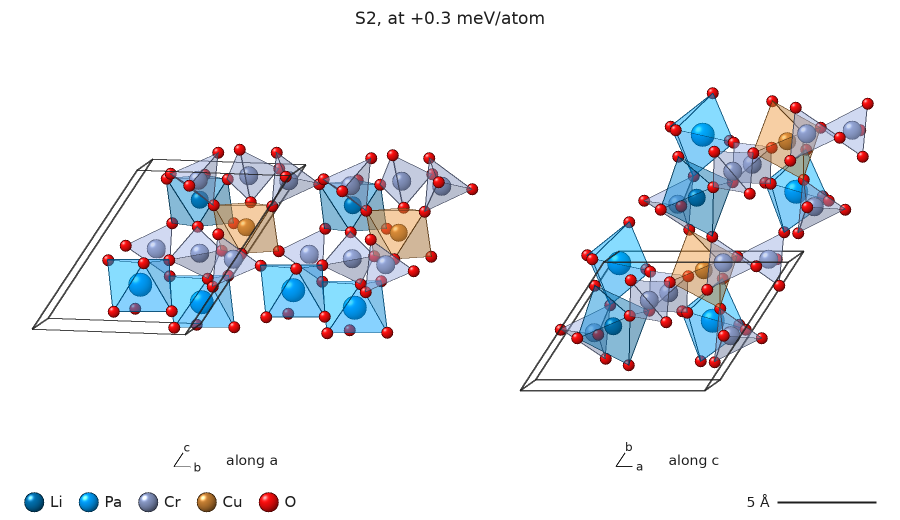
S2, at +0.3 meV/atom, seen along a (left) and along c (right), with its conventional cell outlined. Polyhedra are drawn round Li, Pa, Cr and Cu.

S3, with 34 atoms in the cell that was calculated:
P1; a 9.423, b 9.445, c 9.715, α 61.7, β 61.1, γ 60.2
Li 0.957 0.923 0.211
Pa 0.730 0.702 0.870
Pa 0.229 0.200 0.375
Cr 0.812 0.528 0.544
Cr 0.558 0.109 0.550
Cr 0.135 0.793 0.535
Cr 0.642 0.034 0.042
Cr 0.076 0.293 0.030
Cr 0.322 0.600 0.039
Cu 0.444 0.411 0.734
O 0.955 0.776 0.707
O 0.548 0.272 0.577
O 0.849 0.683 0.380
O 0.584 0.932 0.721
O 0.797 0.566 0.708
O 0.609 0.196 0.881
O 0.353 0.556 0.882
O 0.184 0.959 0.511
O 0.465 0.071 0.213
O 0.247 0.321 0.871
O 0.370 0.154 0.523
O 0.981 0.339 0.522
O 0.287 0.434 0.217
O 0.103 0.263 0.206
O 0.809 0.010 0.066
O 0.053 0.126 0.051
O 0.294 0.615 0.563
O 0.156 0.770 0.058
O 0.097 0.830 0.375
O 0.500 0.631 0.014
O 0.632 0.515 0.579
O 0.720 0.068 0.391
O 0.894 0.469 0.004
O 0.670 0.850 0.019
Li has 6 O at 2.07–2.46 Å; Pa has 6 O at 2.16–2.18 Å; Cr has 4 O at 1.60–1.73 Å; Cu has 6 O at 2.01–2.23 Å.
Volume 18.38 Å³/atom. Energy +1.3 meV/atom.
By those neighbours, no two Li share an anion; no two Pa share an anion; no two Cr share an anion; no two Cu share an anion. All the bonds between cations and anions together form a three-dimensional network.

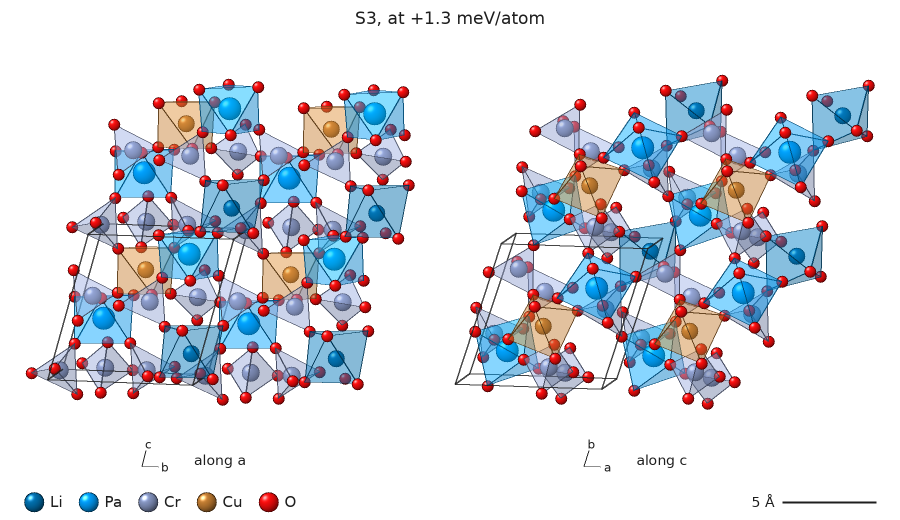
S3, at +1.3 meV/atom, seen along a (left) and along c (right), with its conventional cell outlined. Polyhedra are drawn round Li, Pa, Cr and Cu.

S4, with 34 atoms in the cell that was calculated:
P1; a 9.414, b 9.422, c 9.737, α 61.7, β 61.4, γ 60.2
Li 0.208 0.222 0.368
Pa 0.430 0.438 0.715
Pa 0.932 0.939 0.211
Cr 0.087 0.848 0.554
Cr 0.840 0.538 0.548
Cr 0.523 0.105 0.541
Cr 0.350 0.607 0.042
Cr 0.605 0.027 0.035
Cr 0.026 0.348 0.047
Cu 0.720 0.727 0.849
O 0.560 0.938 0.699
O 0.661 0.506 0.577
O 0.057 0.877 0.380
O 0.814 0.580 0.705
O 0.919 0.820 0.713
O 0.361 0.575 0.877
O 0.205 0.365 0.876
O 0.355 0.129 0.517
O 0.318 0.447 0.203
O 0.574 0.208 0.869
O 0.007 0.370 0.525
O 0.112 0.016 0.530
O 0.067 0.313 0.206
O 0.445 0.063 0.196
O 0.179 0.794 0.071
O 0.794 0.983 0.061
O 0.493 0.287 0.568
O 0.980 0.179 0.073
O 0.696 0.074 0.367
O 0.866 0.525 0.020
O 0.271 0.671 0.578
O 0.869 0.708 0.373
O 0.616 0.867 0.004
O 0.530 0.622 0.005
Li has 6 O at 2.07–2.35 Å; Pa has 6 O at 2.16–2.17 Å; Cr has 4 O at 1.60–1.73 Å; Cu has 6 O at 2.03–2.21 Å.
Volume 18.41 Å³/atom. Energy +1.5 meV/atom.
By those neighbours, no two Li share an anion; no two Pa share an anion; no two Cr share an anion; no two Cu share an anion. All the bonds between cations and anions together form a three-dimensional network.

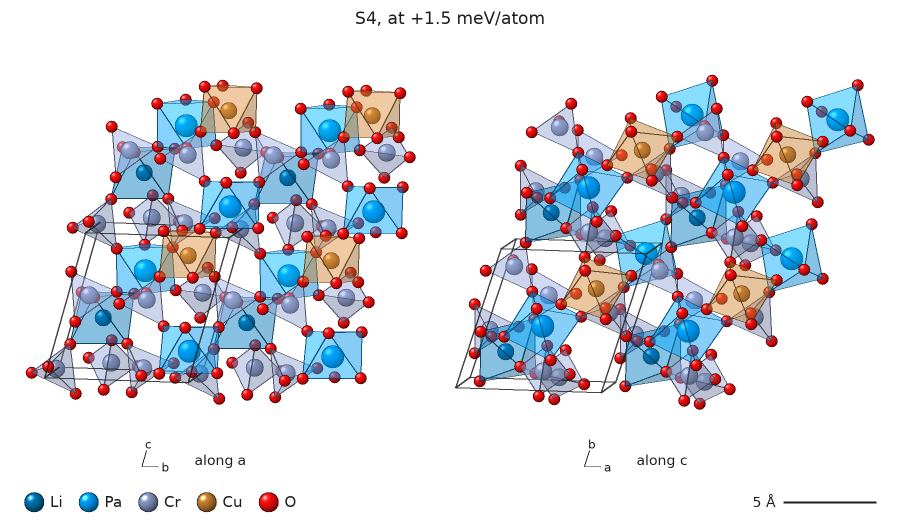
S4, at +1.5 meV/atom, seen along a (left) and along c (right), with its conventional cell outlined. Polyhedra are drawn round Li, Pa, Cr and Cu.

S5, with 34 atoms in the cell that was calculated:
P1; a 9.415, b 9.476, c 9.734, α 118.5, β 90.0, γ 119.6
Li 0.439 0.866 0.283
Pa 0.723 0.441 0.142
Pa 0.938 0.868 0.780
Cr 0.830 0.947 0.457
Cr 0.531 0.372 0.467
Cr 0.123 0.648 0.462
Cr 0.609 0.937 0.968
Cr 0.059 0.647 0.955
Cr 0.330 0.373 0.948
Cu 0.225 0.446 0.648
O 0.941 0.507 0.297
O 0.488 0.173 0.440
O 0.854 0.935 0.626
O 0.566 0.374 0.292
O 0.803 0.741 0.289
O 0.584 0.944 0.134
O 0.359 0.564 0.106
O 0.145 0.514 0.506
O 0.440 0.750 0.814
O 0.223 0.777 0.112
O 0.376 0.399 0.508
O 0.999 0.139 0.484
O 0.300 0.371 0.782
O 0.081 0.504 0.791
O 0.785 0.926 0.934
O 0.032 0.799 0.926
O 0.289 0.770 0.423
O 0.153 0.171 0.929
O 0.093 0.804 0.626
O 0.508 0.369 0.976
O 0.664 0.950 0.429
O 0.720 0.566 0.626
O 0.879 0.507 0.990
O 0.645 0.144 0.990
Li has 6 O at 2.10–2.33 Å; Pa has 6 O at 2.15–2.18 Å; Cr has 4 O at 1.60–1.73 Å; Cu has 6 O at 2.01–2.23 Å.
Volume 18.56 Å³/atom. Energy +1.7 meV/atom.
By those neighbours, no two Li share an anion; no two Pa share an anion; no two Cr share an anion; no two Cu share an anion. All the bonds between cations and anions together form a three-dimensional network.

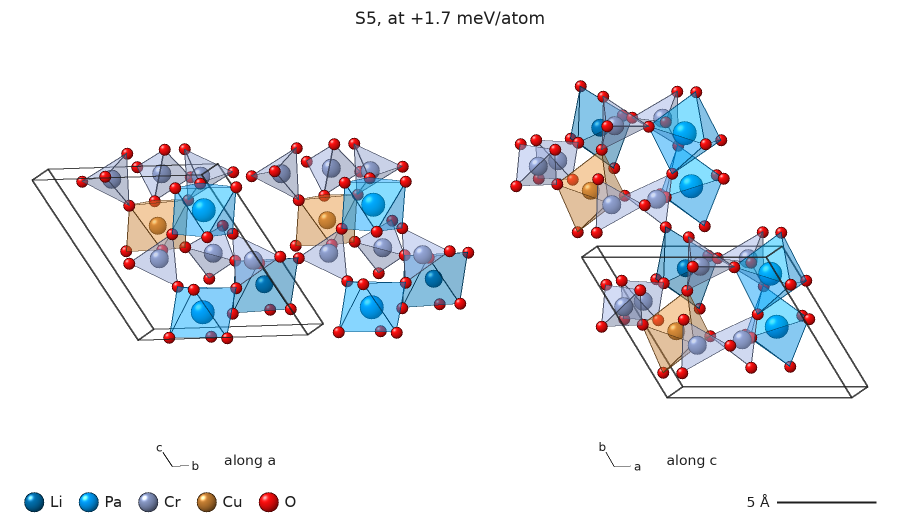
S5, at +1.7 meV/atom, seen along a (left) and along c (right), with its conventional cell outlined. Polyhedra are drawn round Li, Pa, Cr and Cu.

S6, with 34 atoms in the cell that was calculated:
P1; a 9.418, b 9.435, c 9.823, α 61.4, β 90.0, γ 60.1
Li 0.215 0.562 0.638
Pa 0.718 0.558 0.143
Pa 0.929 0.136 0.776
Cr 0.121 0.058 0.456
Cr 0.817 0.646 0.458
Cr 0.531 0.340 0.458
Cr 0.321 0.073 0.965
Cr 0.597 0.342 0.963
Cr 0.051 0.621 0.961
Cu 0.426 0.141 0.268
O 0.564 0.497 0.297
O 0.638 0.841 0.419
O 0.084 0.066 0.626
O 0.811 0.621 0.295
O 0.933 0.252 0.296
O 0.338 0.082 0.125
O 0.219 0.437 0.120
O 0.362 0.463 0.493
O 0.296 0.261 0.807
O 0.571 0.199 0.122
O 0.977 0.655 0.493
O 0.167 0.855 0.489
O 0.082 0.619 0.802
O 0.435 0.475 0.804
O 0.146 0.066 0.933
O 0.779 0.200 0.930
O 0.514 0.203 0.414
O 0.012 0.834 0.931
O 0.710 0.198 0.626
O 0.874 0.613 0.992
O 0.277 0.084 0.415
O 0.843 0.440 0.625
O 0.622 0.494 0.996
O 0.505 0.864 0.996
Li has 6 O at 2.14–2.20 Å; Pa has 6 O at 2.16–2.18 Å; Cr has 4 O at 1.60–1.73 Å; Cu has 6 O at 2.05–2.14 Å.
Volume 18.57 Å³/atom. Energy +1.9 meV/atom.
By those neighbours, no two Li share an anion; no two Pa share an anion; no two Cr share an anion; no two Cu share an anion. All the bonds between cations and anions together form a three-dimensional network.

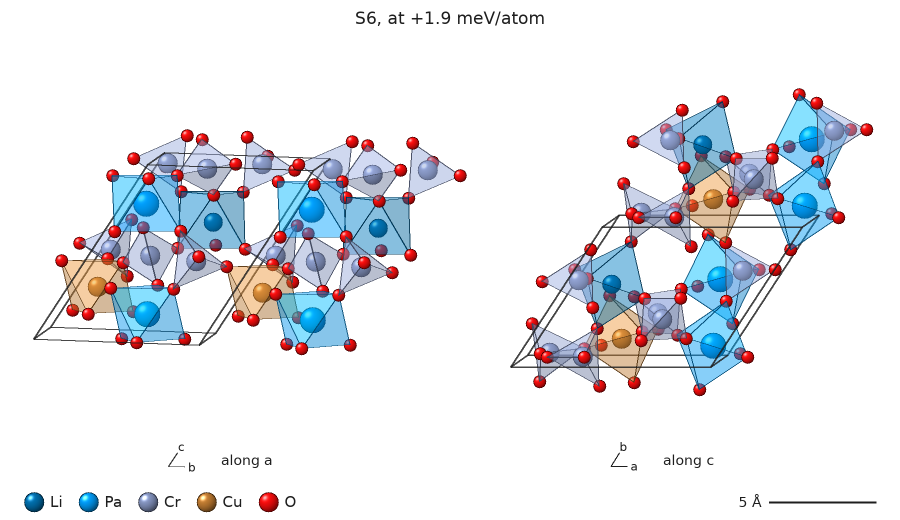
S6, at +1.9 meV/atom, seen along a (left) and along c (right), with its conventional cell outlined. Polyhedra are drawn round Li, Pa, Cr and Cu.

S7, with 34 atoms in the cell that was calculated:
P1; a 9.122, b 9.148, c 10.199, α 65.1, β 64.6, γ 62.5
Li 0.574 0.479 0.403
Pa 0.269 0.203 0.265
Pa 0.767 0.701 0.768
Cr 0.603 0.828 0.445
Cr 0.870 0.121 0.569
Cr 0.353 0.002 0.971
Cr 0.068 0.613 0.986
Cr 0.676 0.329 0.092
Cr 0.157 0.551 0.447
Cu 0.975 0.909 0.166
O 0.235 0.652 0.862
O 0.851 0.162 0.098
O 0.325 0.522 0.482
O 0.415 0.990 0.418
O 0.046 0.126 0.408
O 0.347 0.041 0.126
O 0.132 0.413 0.112
O 0.505 0.266 0.137
O 0.193 0.379 0.393
O 0.763 0.899 0.335
O 0.700 0.271 0.526
O 0.334 0.174 0.838
O 0.626 0.667 0.402
O 0.902 0.151 0.695
O 0.193 0.938 0.017
O 0.937 0.621 0.899
O 0.704 0.469 0.914
O 0.982 0.570 0.604
O 0.605 0.768 0.627
O 0.841 0.924 0.636
O 0.548 0.846 0.914
O 0.961 0.757 0.077
O 0.635 0.424 0.212
O 0.119 0.726 0.310
Li has 4 O at 1.93–2.00 Å; Pa has 6 O at 2.15–2.21 Å; Cr has 4 O at 1.58–1.74 Å; Cu has 5 O at 1.97–2.06 Å.
Volume 19.27 Å³/atom. Energy +3.9 meV/atom.
By those neighbours, no two Li share an anion; no two Pa share an anion; no two Cr share an anion; no two Cu share an anion. All the bonds between cations and anions together form a three-dimensional network.

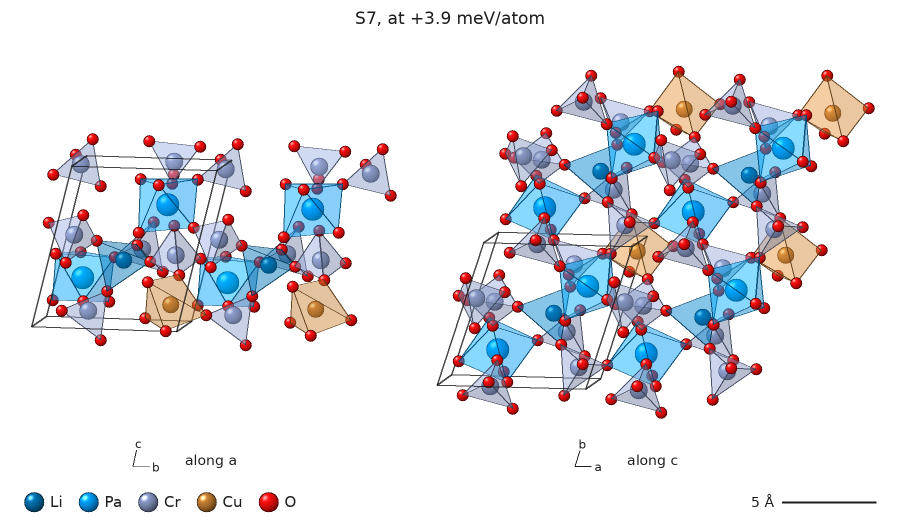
S7, at +3.9 meV/atom, seen along a (left) and along c (right), with its conventional cell outlined. Polyhedra are drawn round Li, Pa, Cr and Cu.

S8, with 34 atoms in the cell that was calculated:
P1; a 9.269, b 9.390, c 9.687, α 61.1, β 63.4, γ 61.1
Li 0.483 0.421 0.605
Pa 0.763 0.722 0.787
Pa 0.252 0.228 0.265
Cr 0.656 0.315 0.954
Cr 0.135 0.571 0.440
Cr 0.995 0.649 0.989
Cr 0.838 0.129 0.433
Cr 0.347 0.062 0.937
Cr 0.566 0.812 0.469
Cu 0.946 0.938 0.147
O 0.677 0.302 0.449
O 0.789 0.676 0.042
O 0.025 0.794 0.009
O 0.810 0.129 0.989
O 0.375 0.231 0.781
O 0.735 0.823 0.314
O 0.022 0.156 0.403
O 0.167 0.397 0.399
O 0.336 0.082 0.110
O 0.477 0.308 0.119
O 0.396 0.003 0.427
O 0.109 0.444 0.094
O 0.610 0.356 0.795
O 0.519 0.652 0.505
O 0.301 0.535 0.482
O 0.856 0.088 0.280
O 0.106 0.748 0.281
O 0.170 0.046 0.964
O 0.719 0.477 0.922
O 0.517 0.880 0.905
O 0.960 0.595 0.605
O 0.807 0.961 0.613
O 0.044 0.675 0.794
O 0.607 0.782 0.639
Li has 5 O at 2.01–2.29 Å; Pa has 6 or 7 O at 2.15–2.45 Å; Cr has 4 O at 1.60–1.74 Å; Cu has 6 O at 2.00–2.35 Å.
Volume 18.24 Å³/atom. Energy +4.1 meV/atom.
By those neighbours, no two Li share an anion; no two Pa share an anion; no two Cr share an anion; no two Cu share an anion. All the bonds between cations and anions together form a three-dimensional network.

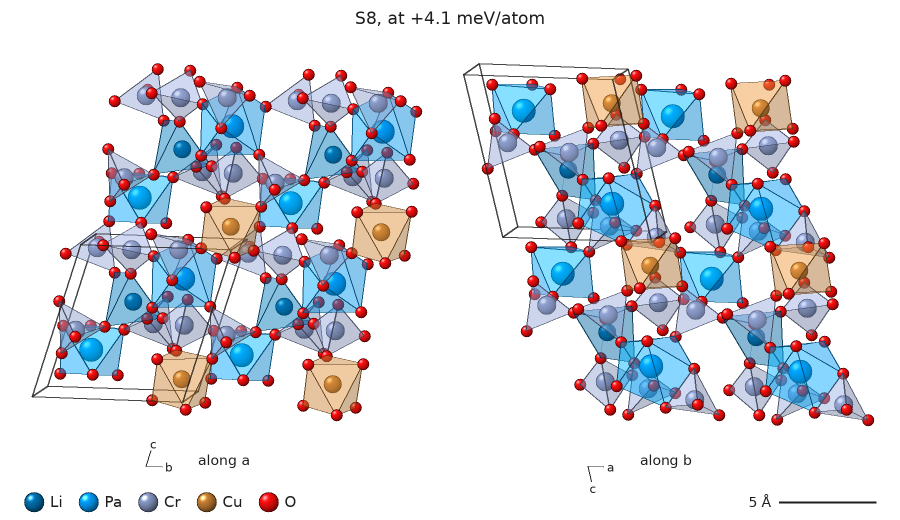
S8, at +4.1 meV/atom, seen along a (left) and along b (right), with its conventional cell outlined. Polyhedra are drawn round Li, Pa, Cr and Cu.

S9, with 34 atoms in the cell that was calculated:
P1; a 9.444, b 9.499, c 9.790, α 63.2, β 62.3, γ 60.5
Li 0.987 0.003 0.930
Pa 0.250 0.219 0.260
Pa 0.750 0.721 0.757
Cr 0.330 0.036 0.940
Cr 0.861 0.120 0.587
Cr 0.906 0.625 0.099
Cr 0.169 0.520 0.456
Cr 0.648 0.340 0.080
Cr 0.437 0.818 0.560
Cu 0.566 0.501 0.390
O 0.345 0.471 0.488
O 0.082 0.450 0.134
O 0.736 0.610 0.255
O 0.171 0.982 0.990
O 0.636 0.391 0.225
O 0.462 0.649 0.533
O 0.989 0.580 0.614
O 0.157 0.672 0.296
O 0.521 0.866 0.905
O 0.821 0.945 0.629
O 0.614 0.785 0.599
O 0.933 0.794 0.064
O 0.331 0.188 0.780
O 0.270 0.859 0.710
O 0.700 0.290 0.550
O 0.673 0.499 0.904
O 0.896 0.110 0.739
O 0.809 0.169 0.058
O 0.311 0.099 0.091
O 0.465 0.308 0.126
O 0.038 0.130 0.420
O 0.175 0.348 0.430
O 0.876 0.638 0.934
O 0.411 0.987 0.391
Li has 4 O at 1.98–2.05 Å; Pa has 6 O at 2.13–2.21 Å; Cr has 4 O at 1.58–1.74 Å; Cu has 5 O at 1.96–2.14 Å.
Volume 19.06 Å³/atom. Energy +4.3 meV/atom.
By those neighbours, no two Li share an anion; no two Pa share an anion; no two Cr share an anion; no two Cu share an anion. All the bonds between cations and anions together form a three-dimensional network.

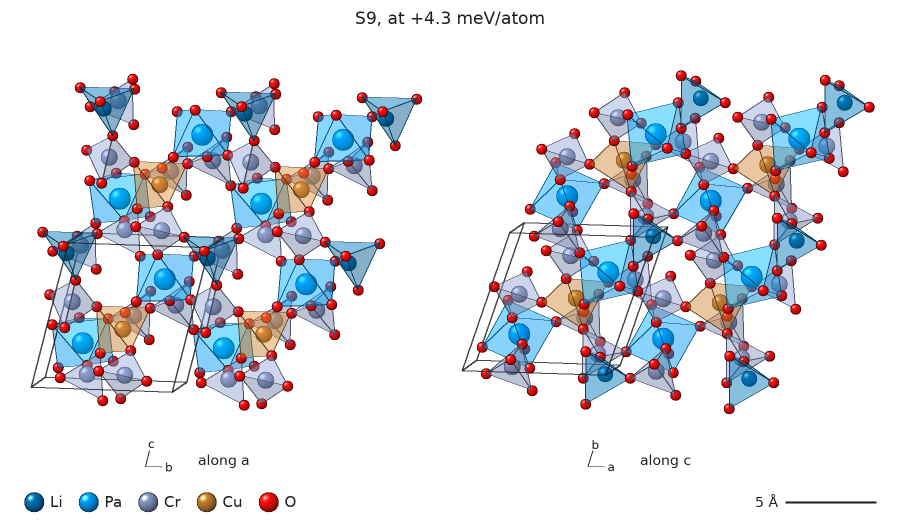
S9, at +4.3 meV/atom, seen along a (left) and along c (right), with its conventional cell outlined. Polyhedra are drawn round Li, Pa, Cr and Cu.

S10, with 34 atoms in the cell that was calculated:
P1; a 9.339, b 9.412, c 10.116, α 62.8, β 63.5, γ 61.2
Li 0.984 0.906 0.153
Pa 0.269 0.214 0.261
Pa 0.764 0.711 0.767
Cr 0.587 0.817 0.451
Cr 0.882 0.110 0.568
Cr 0.359 0.022 0.962
Cr 0.084 0.625 0.961
Cr 0.670 0.332 0.108
Cr 0.148 0.540 0.455
Cu 0.558 0.465 0.429
O 0.248 0.644 0.819
O 0.834 0.160 0.115
O 0.320 0.499 0.492
O 0.411 0.997 0.419
O 0.047 0.134 0.399
O 0.359 0.062 0.114
O 0.139 0.427 0.099
O 0.496 0.287 0.144
O 0.176 0.377 0.403
O 0.754 0.854 0.320
O 0.710 0.278 0.548
O 0.342 0.191 0.819
O 0.569 0.659 0.440
O 0.932 0.090 0.707
O 0.200 0.965 0.018
O 0.930 0.644 0.896
O 0.704 0.480 0.929
O 0.976 0.563 0.617
O 0.606 0.769 0.629
O 0.840 0.930 0.611
O 0.549 0.862 0.907
O 0.007 0.771 0.038
O 0.633 0.409 0.240
O 0.116 0.715 0.315
Li has 5 O at 1.97–2.18 Å; Pa has 6 O at 2.14–2.19 Å; Cr has 4 O at 1.59–1.74 Å; Cu has 4 O at 1.92–1.95 Å.
Volume 19.51 Å³/atom. Energy +4.4 meV/atom.
By those neighbours, no two Li share an anion; no two Pa share an anion; no two Cr share an anion; no two Cu share an anion. All the bonds between cations and anions together form a three-dimensional network.

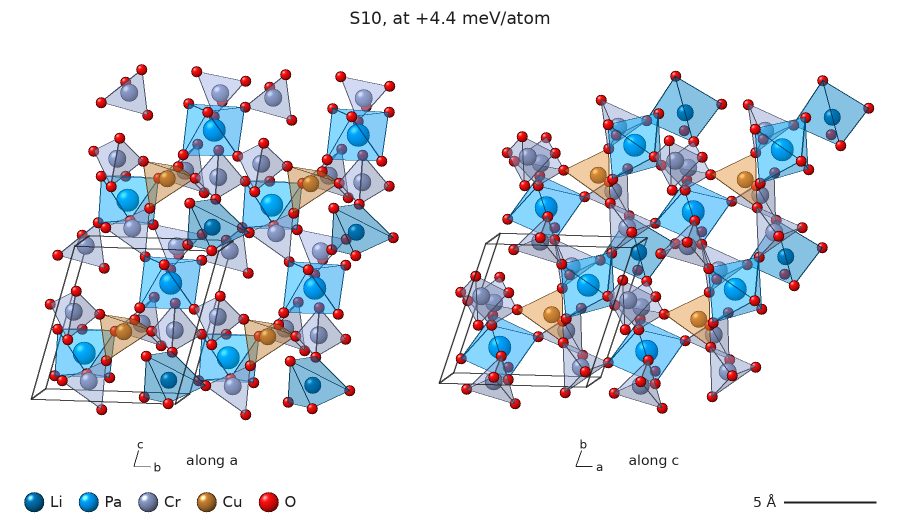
S10, at +4.4 meV/atom, seen along a (left) and along c (right), with its conventional cell outlined. Polyhedra are drawn round Li, Pa, Cr and Cu.

S11, with 34 atoms in the cell that was calculated:
P1; a 9.297, b 9.306, c 10.172, α 63.8, β 63.9, γ 61.8
Li 0.983 0.906 0.152
Pa 0.270 0.208 0.264
Pa 0.767 0.705 0.769
Cr 0.592 0.820 0.452
Cr 0.877 0.116 0.568
Cr 0.363 0.010 0.968
Cr 0.080 0.614 0.970
Cr 0.669 0.334 0.101
Cr 0.151 0.545 0.450
Cu 0.562 0.475 0.414
O 0.246 0.638 0.835
O 0.836 0.165 0.114
O 0.320 0.511 0.487
O 0.414 0.995 0.420
O 0.051 0.126 0.407
O 0.356 0.051 0.122
O 0.136 0.419 0.108
O 0.499 0.279 0.141
O 0.183 0.376 0.400
O 0.757 0.863 0.325
O 0.708 0.274 0.527
O 0.352 0.179 0.827
O 0.583 0.658 0.436
O 0.910 0.134 0.700
O 0.203 0.955 0.014
O 0.936 0.624 0.899
O 0.705 0.473 0.920
O 0.977 0.568 0.609
O 0.606 0.774 0.630
O 0.845 0.925 0.630
O 0.553 0.849 0.916
O 0.993 0.765 0.047
O 0.625 0.427 0.225
O 0.118 0.717 0.311
Li has 5 O at 1.98–2.14 Å; Pa has 6 O at 2.15–2.19 Å; Cr has 4 O at 1.59–1.74 Å; Cu has 4 O at 1.92–1.94 Å.
Volume 19.57 Å³/atom. Energy +4.7 meV/atom.
By those neighbours, no two Li share an anion; no two Pa share an anion; no two Cr share an anion; no two Cu share an anion. All the bonds between cations and anions together form a three-dimensional network.

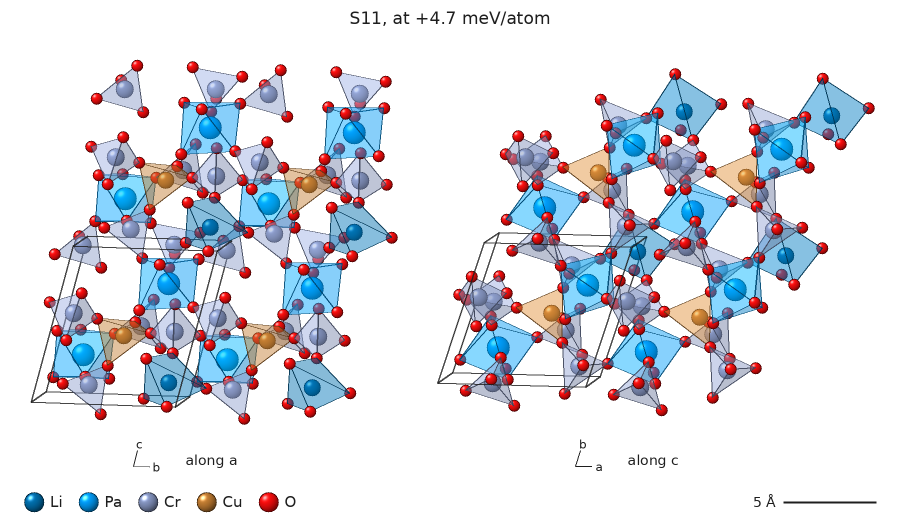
S11, at +4.7 meV/atom, seen along a (left) and along c (right), with its conventional cell outlined. Polyhedra are drawn round Li, Pa, Cr and Cu.

S12, with 34 atoms in the cell that was calculated:
P1; a 9.344, b 9.361, c 10.127, α 63.3, β 63.6, γ 61.5
Li 0.983 0.908 0.148
Pa 0.268 0.211 0.262
Pa 0.764 0.707 0.767
Cr 0.589 0.819 0.450
Cr 0.877 0.115 0.569
Cr 0.362 0.015 0.963
Cr 0.080 0.618 0.964
Cr 0.668 0.333 0.102
Cr 0.150 0.545 0.449
Cu 0.559 0.473 0.417
O 0.245 0.638 0.824
O 0.831 0.162 0.114
O 0.319 0.510 0.486
O 0.414 0.997 0.417
O 0.050 0.129 0.406
O 0.355 0.057 0.117
O 0.136 0.424 0.104
O 0.495 0.284 0.139
O 0.181 0.376 0.401
O 0.756 0.858 0.321
O 0.709 0.279 0.532
O 0.355 0.181 0.818
O 0.577 0.659 0.436
O 0.913 0.120 0.706
O 0.201 0.963 0.011
O 0.932 0.629 0.898
O 0.705 0.475 0.920
O 0.976 0.570 0.608
O 0.605 0.773 0.628
O 0.840 0.929 0.624
O 0.550 0.850 0.915
O 0.998 0.770 0.038
O 0.626 0.421 0.228
O 0.118 0.716 0.307
Li has 5 O at 1.97–2.16 Å; Pa has 6 O at 2.15–2.19 Å; Cr has 4 O at 1.59–1.74 Å; Cu has 4 O at 1.92–1.94 Å.
Volume 19.56 Å³/atom. Energy +4.7 meV/atom.
By those neighbours, no two Li share an anion; no two Pa share an anion; no two Cr share an anion; no two Cu share an anion. All the bonds between cations and anions together form a three-dimensional network.

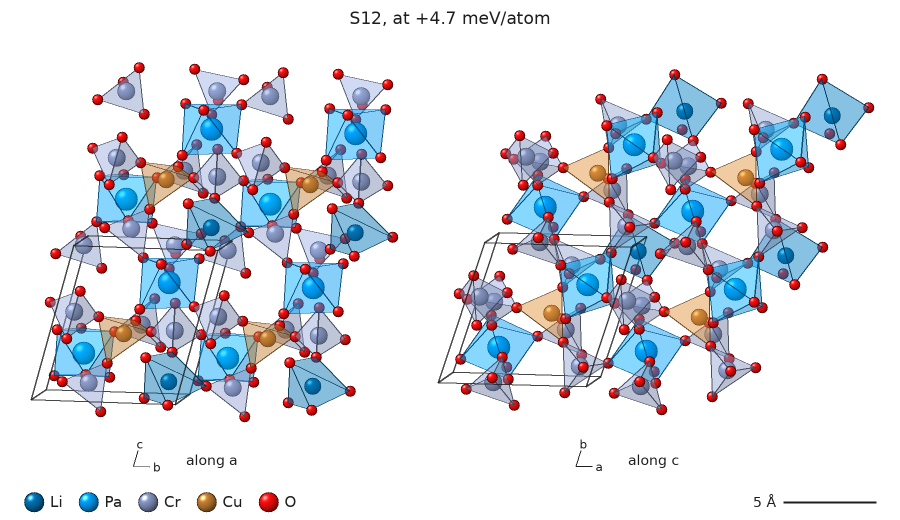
S12, at +4.7 meV/atom, seen along a (left) and along c (right), with its conventional cell outlined. Polyhedra are drawn round Li, Pa, Cr and Cu.

S13, with 34 atoms in the cell that was calculated:
P1; a 9.180, b 9.324, c 10.220, α 64.1, β 64.2, γ 61.9
Li 0.091 0.004 0.847
Pa 0.797 0.714 0.733
Pa 0.300 0.217 0.228
Cr 0.182 0.387 0.549
Cr 0.878 0.118 0.440
Cr 0.991 0.624 0.031
Cr 0.391 0.911 0.023
Cr 0.662 0.321 0.904
Cr 0.451 0.833 0.550
Cu 0.519 0.423 0.599
O 0.368 0.747 0.160
O 0.828 0.154 0.879
O 0.477 0.665 0.517
O 0.011 0.568 0.580
O 0.879 0.932 0.587
O 0.958 0.632 0.873
O 0.586 0.852 0.886
O 0.727 0.485 0.861
O 0.625 0.794 0.601
O 0.133 0.226 0.675
O 0.743 0.278 0.508
O 0.040 0.786 0.991
O 0.352 0.388 0.564
O 0.816 0.120 0.316
O 0.819 0.630 0.168
O 0.387 0.056 0.090
O 0.534 0.281 0.088
O 0.433 0.004 0.391
O 0.224 0.373 0.373
O 0.080 0.136 0.358
O 0.156 0.436 0.084
O 0.235 0.999 0.950
O 0.549 0.377 0.791
O 0.278 0.872 0.688
Li has 5 O at 1.99–2.13 Å; Pa has 6 O at 2.15–2.19 Å; Cr has 4 O at 1.58–1.74 Å; Cu has 4 O at 1.91–1.94 Å.
Volume 19.53 Å³/atom. Energy +4.8 meV/atom.
By those neighbours, no two Li share an anion; no two Pa share an anion; no two Cr share an anion; no two Cu share an anion. All the bonds between cations and anions together form a three-dimensional network.

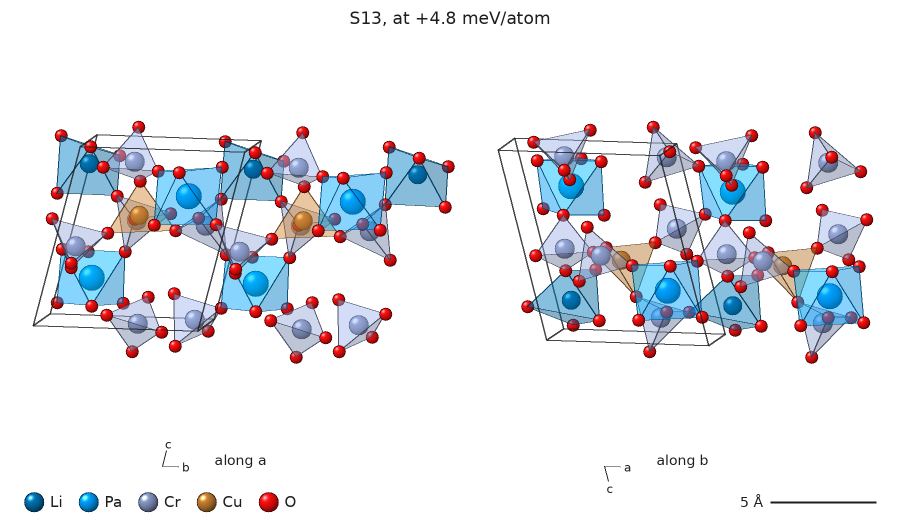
S13, at +4.8 meV/atom, seen along a (left) and along b (right), with its conventional cell outlined. Polyhedra are drawn round Li, Pa, Cr and Cu.

S14, with 34 atoms in the cell that was calculated:
P1; a 9.151, b 9.337, c 10.293, α 116.4, β 90.5, γ 119.2
Li 0.691 0.406 0.116
Pa 0.984 0.003 0.997
Pa 0.484 0.001 0.498
Cr 0.343 0.943 0.829
Cr 0.788 0.199 0.289
Cr 0.923 0.137 0.709
Cr 0.384 0.518 0.200
Cr 0.114 0.792 0.176
Cr 0.596 0.489 0.797
Cu 0.300 0.603 0.909
O 0.564 0.300 0.629
O 0.047 0.922 0.149
O 0.916 0.070 0.843
O 0.402 0.701 0.363
O 0.784 0.701 0.841
O 0.242 0.916 0.358
O 0.357 0.950 0.665
O 0.810 0.051 0.122
O 0.618 0.063 0.342
O 0.172 0.959 0.883
O 0.195 0.302 0.149
O 0.715 0.064 0.624
O 0.232 0.759 0.062
O 0.431 0.510 0.786
O 0.050 0.368 0.794
O 0.379 0.562 0.065
O 0.614 0.448 0.930
O 0.947 0.590 0.139
O 0.550 0.505 0.225
O 0.999 0.043 0.585
O 0.753 0.339 0.264
O 0.522 0.119 0.961
O 0.965 0.323 0.420
O 0.314 0.744 0.801
Li has 5 O at 2.01–2.28 Å; Pa has 6 O at 2.14–2.19 Å; Cr has 4 O at 1.58–1.75 Å; Cu has 5 O at 1.96–2.05 Å.
Volume 19.37 Å³/atom. Energy +5.0 meV/atom.
By those neighbours, no two Li share an anion; no two Pa share an anion; no two Cr share an anion; no two Cu share an anion. All the bonds between cations and anions together form a three-dimensional network.

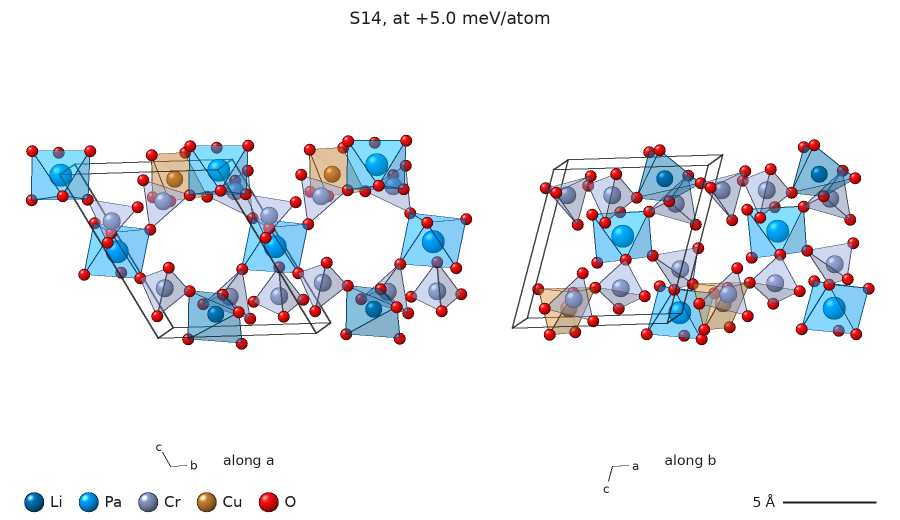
S14, at +5.0 meV/atom, seen along a (left) and along b (right), with its conventional cell outlined. Polyhedra are drawn round Li, Pa, Cr and Cu.

S15, with 34 atoms in the cell that was calculated:
P1; a 9.105, b 9.285, c 10.160, α 65.1, β 64.5, γ 62.4
Li 0.937 0.015 0.122
Pa 0.244 0.282 0.272
Pa 0.746 0.783 0.771
Cr 0.904 0.662 0.099
Cr 0.164 0.483 0.567
Cr 0.635 0.376 0.965
Cr 0.441 0.876 0.551
Cr 0.349 0.957 0.076
Cr 0.842 0.148 0.442
Cu 0.551 0.561 0.392
O 0.389 0.072 0.421
O 0.592 0.367 0.834
O 0.806 0.218 0.998
O 0.888 0.821 0.138
O 0.373 0.788 0.213
O 0.665 0.314 0.440
O 0.268 0.850 0.674
O 0.966 0.632 0.630
O 0.532 0.927 0.923
O 0.905 0.718 0.915
O 0.817 0.006 0.618
O 0.671 0.564 0.910
O 0.740 0.597 0.210
O 0.880 0.061 0.318
O 0.320 0.557 0.504
O 0.576 0.859 0.640
O 0.197 0.316 0.702
O 0.181 0.999 0.032
O 0.090 0.499 0.128
O 0.321 0.122 0.133
O 0.162 0.433 0.421
O 0.543 0.730 0.463
O 0.463 0.365 0.129
O 0.012 0.209 0.398
Li has 4 O at 1.94–2.01 Å; Pa has 6 O at 2.15–2.21 Å; Cr has 4 O at 1.58–1.74 Å; Cu has 4 O at 1.92–1.96 Å.
Volume 19.42 Å³/atom. Energy +5.0 meV/atom.
By those neighbours, no two Li share an anion; no two Pa share an anion; no two Cr share an anion; no two Cu share an anion. All the bonds between cations and anions together form a three-dimensional network.

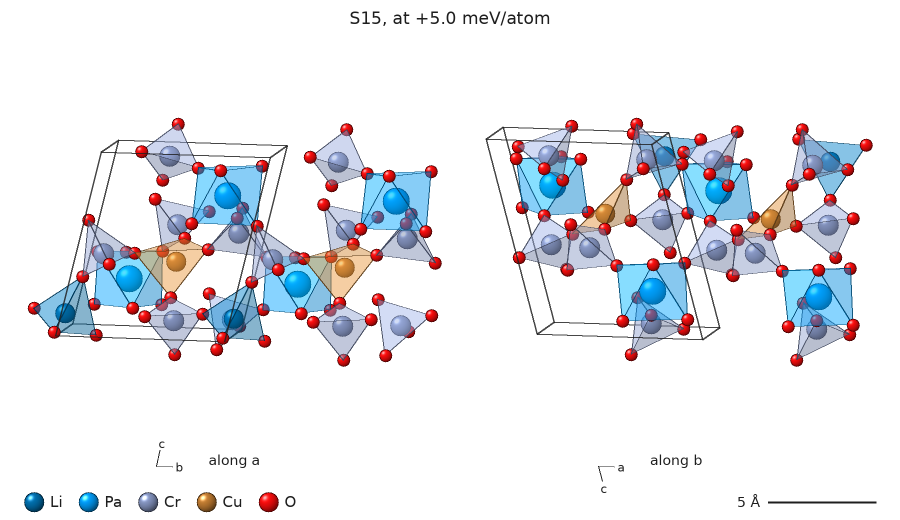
S15, at +5.0 meV/atom, seen along a (left) and along b (right), with its conventional cell outlined. Polyhedra are drawn round Li, Pa, Cr and Cu.

S16, with 34 atoms in the cell that was calculated:
P1; a 9.105, b 9.273, c 10.338, α 63.7, β 64.6, γ 61.2
Li 0.288 0.292 0.110
Pa 0.983 0.001 0.000
Pa 0.484 0.499 0.499
Cr 0.402 0.112 0.825
Cr 0.588 0.913 0.288
Cr 0.783 0.420 0.717
Cr 0.867 0.320 0.200
Cr 0.323 0.617 0.176
Cr 0.109 0.686 0.798
Cu 0.696 0.693 0.911
O 0.264 0.667 0.631
O 0.126 0.771 0.151
O 0.843 0.220 0.848
O 0.703 0.336 0.363
O 0.084 0.855 0.843
O 0.328 0.556 0.357
O 0.409 0.279 0.660
O 0.760 0.923 0.124
O 0.559 0.717 0.352
O 0.213 0.073 0.883
O 0.896 0.154 0.147
O 0.651 0.431 0.629
O 0.472 0.703 0.065
O 0.921 0.718 0.787
O 0.677 0.567 0.802
O 0.814 0.500 0.068
O 0.167 0.512 0.928
O 0.362 0.452 0.134
O 0.045 0.287 0.223
O 0.954 0.452 0.596
O 0.413 0.071 0.253
O 0.408 0.162 0.952
O 0.632 0.929 0.412
O 0.571 0.939 0.799
Li has 5 O at 2.02–2.26 Å; Pa has 6 O at 2.14–2.20 Å; Cr has 4 O at 1.58–1.75 Å; Cu has 5 O at 1.96–2.05 Å.
Volume 19.39 Å³/atom. Energy +5.0 meV/atom.
By those neighbours, no two Li share an anion; no two Pa share an anion; no two Cr share an anion; no two Cu share an anion. All the bonds between cations and anions together form a three-dimensional network.

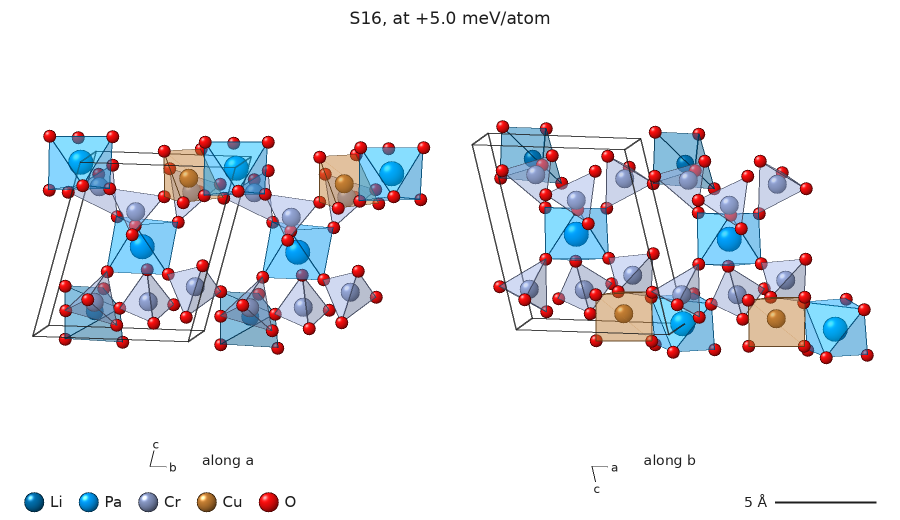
S16, at +5.0 meV/atom, seen along a (left) and along b (right), with its conventional cell outlined. Polyhedra are drawn round Li, Pa, Cr and Cu.

S17, with 34 atoms in the cell that was calculated:
P1; a 9.198, b 9.492, c 9.606, α 63.0, β 63.7, γ 61.3
Li 0.788 0.732 0.770
Pa 0.037 0.001 0.981
Pa 0.528 0.509 0.455
Cr 0.911 0.621 0.126
Cr 0.866 0.106 0.636
Cr 0.602 0.323 0.140
Cr 0.428 0.829 0.650
Cr 0.265 0.924 0.193
Cr 0.127 0.392 0.642
Cu 0.241 0.195 0.354
O 0.239 0.871 0.801
O 0.423 0.292 0.193
O 0.780 0.148 0.104
O 0.458 0.657 0.606
O 0.054 0.970 0.235
O 0.091 0.232 0.820
O 0.892 0.072 0.814
O 0.850 0.675 0.969
O 0.313 0.415 0.610
O 0.322 0.931 0.002
O 0.982 0.771 0.105
O 0.698 0.292 0.594
O 0.613 0.478 0.978
O 0.587 0.791 0.706
O 0.968 0.565 0.656
O 0.305 0.068 0.203
O 0.739 0.605 0.299
O 0.822 0.952 0.654
O 0.044 0.114 0.487
O 0.063 0.442 0.142
O 0.361 0.727 0.312
O 0.145 0.349 0.487
O 0.602 0.373 0.293
O 0.415 0.993 0.490
Li has 4 O at 1.96–2.00 Å; Pa has 6 or 7 O at 2.14–2.45 Å; Cr has 4 O at 1.59–1.74 Å; Cu has 5 O at 1.98–2.14 Å.
Volume 18.47 Å³/atom. Energy +5.0 meV/atom.

S18, with 34 atoms in the cell that was calculated:
P1; a 9.312, b 9.491, c 9.515, α 63.0, β 63.1, γ 61.1
Li 0.223 0.265 0.281
Pa 0.031 0.008 0.953
Pa 0.541 0.485 0.471
Cr 0.914 0.617 0.109
Cr 0.772 0.138 0.663
Cr 0.621 0.303 0.146
Cr 0.451 0.810 0.653
Cr 0.324 0.911 0.192
Cr 0.122 0.397 0.627
Cu 0.800 0.735 0.754
O 0.242 0.878 0.776
O 0.460 0.267 0.166
O 0.807 0.130 0.127
O 0.496 0.625 0.620
O 0.380 0.716 0.334
O 0.096 0.235 0.809
O 0.864 0.107 0.800
O 0.737 0.598 0.273
O 0.287 0.449 0.596
O 0.191 0.922 0.102
O 0.959 0.784 0.085
O 0.827 0.277 0.484
O 0.647 0.457 0.985
O 0.581 0.779 0.743
O 0.946 0.563 0.638
O 0.224 0.057 0.282
O 0.076 0.447 0.139
O 0.561 0.243 0.713
O 0.819 0.959 0.640
O 0.882 0.649 0.939
O 0.493 0.940 0.052
O 0.160 0.337 0.477
O 0.582 0.355 0.317
O 0.476 0.951 0.479
Li has 4 O at 1.97–2.01 Å; Pa has 6 or 7 O at 2.12–2.45 Å; Cr has 4 O at 1.59–1.74 Å; Cu has 4 O at 1.91–1.96 Å.
Volume 18.40 Å³/atom. Energy +5.0 meV/atom.
By those neighbours, no two Li share an anion; no two Pa share an anion; no two Cr share an anion; no two Cu share an anion. All the bonds between cations and anions together form a three-dimensional network.

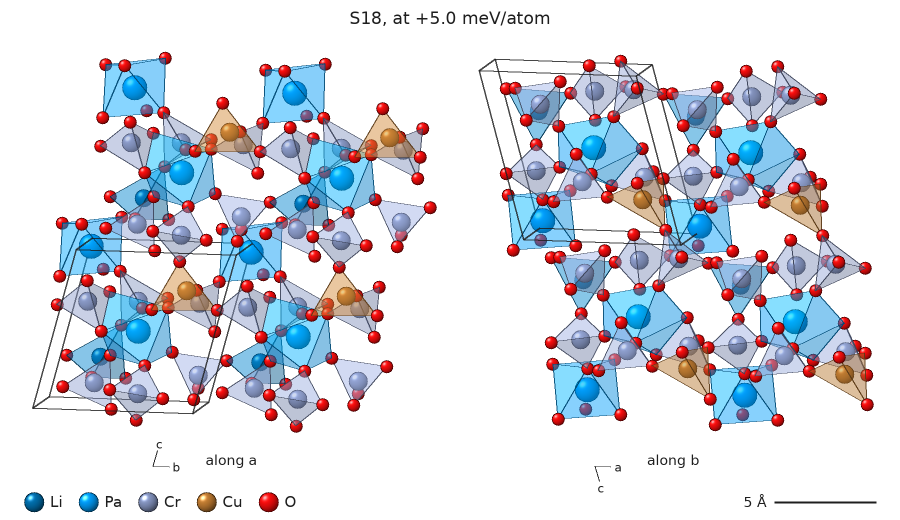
S18, at +5.0 meV/atom, seen along a (left) and along b (right), with its conventional cell outlined. Polyhedra are drawn round Li, Pa, Cr and Cu.
